# Absorption with the atoms in motion: CsRbZn3AuH9, polymorph S15

The nominal charges in CsRbZn3AuH9 are Cs +1, Rb +1, Zn +2, Au +1 and H -1.

## Absorption with the atoms in motion, of CsRbZn3AuH9 in polymorph S15

Structure: S62 (P1), 30 atoms

Displacing a supercell's atoms lets light drive transitions that the static crystal forbids, by momentum or by symmetry, and it shifts and smears the allowed ones. So the independent-particle spectrum of the main supercell of 120 atoms, from the calculation of the gap against temperature, is compared at rest and as displaced for 300 K. Each is VASP's, in r²SCAN+rVV10 at the held density, on a 3×3×3 mesh of 14 distinct wave vectors, with Gaussians of 0.1 eV. It is used up to 4.64 eV, within which the empty bands cover every transition. The density comes from one wave vector and the mesh need not have the crystal's symmetry, so directions that should be alike can differ a little.

### At rest

The least gap on the mesh is 0.6359 eV. VASP printed these diagonal components:

```
  frequency dependent IMAGINARY DIELECTRIC FUNCTION (independent particle, no local field effects) density-density
     E(ev)      X         Y         Z
    0.000000   -0.000000   -0.000000   -0.000000
    0.100000    0.000000    0.000000    0.000000
    0.200000    0.000000    0.000000    0.000000
    0.300000    0.000001    0.000135    0.000000
    0.400000    0.000390    0.042721    0.000148
    0.500000    0.017119    2.120878    0.006210
    0.600000    0.131803   21.842531    0.039015
    0.700000    0.284232   62.928615    0.049979
    0.800000    0.216577   53.036220    0.037871
    0.900000    0.147637   39.461110    0.068529
    1.000000    0.095084   32.902197    0.082323
    1.100000    0.116917   11.161881    0.046426
    1.200000    0.120461    1.265942    0.035854
    1.300000    0.083654    0.370477    0.031762
    1.400000    0.109762    0.373391    0.034532
    1.500000    0.173876    0.852468    0.079387
    1.600000    0.160513    2.285220    0.158601
    1.700000    0.118388    3.775896    0.131225
    1.800000    0.146250    5.930882    0.183511
    1.900000    0.143539    6.277163    0.206705
    2.000000    0.096687    2.778322    0.130493
    2.100000    0.141925    0.869101    0.183529
    2.200000    0.166031    0.715338    0.333172
    2.300000    0.158627    0.997773    0.505988
    2.400000    0.191922    1.647478    0.540414
    2.500000    0.147511    1.261063    0.403292
    2.600000    0.125870    0.983079    1.188552
    2.700000    0.218866    1.645512    1.796491
    2.800000    0.360854    2.090289    1.735265
    2.900000    0.490133    2.942832    1.578707
    3.000000    0.568183    2.278876    1.228468
    3.100000    0.576990    1.628393    1.896830
    3.200000    0.655453    1.826181    2.805401
    3.300000    1.177127    2.551527    2.809309
    3.400000    1.538365    2.666261    2.758526
    3.500000    1.641259    2.598319    3.282053
    3.600000    2.243691    3.098600    3.990169
    3.700000    2.459030    3.489048    3.908094
    3.800000    2.734677    3.636706    4.220640
    3.900000    1.933624    3.517322    4.953174
    4.000000    1.688942    3.095820    5.557950
    4.100000    2.165766    2.761959    6.422008
    4.200000    2.394178    3.051711    6.335983
    4.300000    3.071265    3.103633    5.965023
    4.400000    3.759204    2.683727    5.734435
    4.500000    3.656640    3.009987    5.629279
    4.600000    2.846653    3.077290    4.672775
```

### At 300 K, snapshot 2

The least gap on the mesh is 0.6114 eV. VASP printed these diagonal components:

```
  frequency dependent IMAGINARY DIELECTRIC FUNCTION (independent particle, no local field effects) density-density
     E(ev)      X         Y         Z
    0.000000   -0.000000    0.000000   -0.000000
    0.100000    0.000003    0.000010    0.000023
    0.200000    0.000001    0.000006    0.000009
    0.300000    0.000001    0.000285    0.000002
    0.400000    0.000362    0.101716    0.000065
    0.500000    0.018789    5.444394    0.003487
    0.600000    0.157986   45.970149    0.031558
    0.700000    0.281769   73.726841    0.072176
    0.800000    0.219955   56.884436    0.096068
    0.900000    0.136432   39.284154    0.097492
    1.000000    0.131449    8.907412    0.105945
    1.100000    0.143759    2.531305    0.105945
    1.200000    0.171622    2.254286    0.140940
    1.300000    0.169286    1.823356    0.192251
    1.400000    0.204786    2.336178    0.297817
    1.500000    0.227866    3.099973    0.309597
    1.600000    0.159189    5.232680    0.290579
    1.700000    0.142491    6.919251    0.375996
    1.800000    0.174698    5.051204    0.422058
    1.900000    0.185185    3.001395    0.436471
    2.000000    0.215567    2.459727    0.534712
    2.100000    0.234739    1.974397    0.656640
    2.200000    0.186162    1.713697    0.677993
    2.300000    0.188719    2.083344    0.868891
    2.400000    0.216861    1.858015    1.084870
    2.500000    0.264898    1.515232    1.352638
    2.600000    0.295528    1.735056    1.555791
    2.700000    0.307129    1.878847    1.494803
    2.800000    0.394348    1.905356    1.533880
    2.900000    0.550493    2.095998    1.891476
    3.000000    0.679049    2.198351    2.204891
    3.100000    0.837978    2.236707    2.378183
    3.200000    1.071578    2.323467    2.347674
    3.300000    1.303054    2.467637    2.511606
    3.400000    1.426690    2.652460    2.973158
    3.500000    1.741999    2.731426    3.465104
    3.600000    2.062031    2.735421    3.743195
    3.700000    2.421196    2.738465    3.997077
    3.800000    2.916919    3.039001    4.340314
    3.900000    3.278654    3.345340    4.840932
    4.000000    3.101513    3.405235    5.096734
    4.100000    3.181808    3.508283    5.469250
    4.200000    3.639806    3.587075    5.873076
    4.300000    3.988240    3.311947    5.865039
    4.400000    3.945360    3.444261    5.682538
    4.500000    3.863378    3.647960    5.874964
    4.600000    4.087182    3.580517    5.802038
```

### At 300 K, snapshot 4

The least gap on the mesh is 0.3420 eV. VASP printed these diagonal components:

```
  frequency dependent IMAGINARY DIELECTRIC FUNCTION (independent particle, no local field effects) density-density
     E(ev)      X         Y         Z
    0.000000   -0.000000   -0.000000   -0.000000
    0.100000    0.005790    0.108255    0.026708
    0.200000    0.055755    3.069006    0.061431
    0.300000    0.470586   26.880357    0.221528
    0.400000    0.685372   48.494441    0.270031
    0.500000    0.258561   60.781332    0.071525
    0.600000    0.200117   65.517645    0.038881
    0.700000    0.189043   49.487154    0.073339
    0.800000    0.119773   18.104430    0.204569
    0.900000    0.125479    8.234946    0.302781
    1.000000    0.131841    3.928194    0.393720
    1.100000    0.180070    6.248131    0.562383
    1.200000    0.124077    3.951869    0.397914
    1.300000    0.096457    3.553972    0.245831
    1.400000    0.107805    3.745114    0.218516
    1.500000    0.141628    5.301442    0.362959
    1.600000    0.163345    6.742450    0.546136
    1.700000    0.183132    5.897949    0.456847
    1.800000    0.151911    3.406685    0.396187
    1.900000    0.162606    2.206948    0.550527
    2.000000    0.208715    2.055327    0.646705
    2.100000    0.211149    1.988334    0.662451
    2.200000    0.228910    1.893888    0.834189
    2.300000    0.216612    1.949236    0.936915
    2.400000    0.213890    1.946731    0.797843
    2.500000    0.284845    2.166426    1.184404
    2.600000    0.359564    2.120488    1.706271
    2.700000    0.424329    2.132060    1.335832
    2.800000    0.498254    2.153383    1.396267
    2.900000    0.564665    2.037367    1.583404
    3.000000    0.756330    2.197499    1.772496
    3.100000    0.927727    2.475026    1.631805
    3.200000    0.976357    2.372344    1.702043
    3.300000    1.031597    2.263596    2.296898
    3.400000    1.237656    2.390500    2.930319
    3.500000    1.641219    2.671347    3.594766
    3.600000    1.759041    2.906508    3.943084
    3.700000    1.805918    3.061496    4.140826
    3.800000    2.156802    3.224198    4.963359
    3.900000    2.432182    3.423023    6.289386
    4.000000    2.653624    3.146533    6.527760
    4.100000    2.640169    2.849824    6.038109
    4.200000    2.826609    2.983047    5.876355
    4.300000    3.298079    3.527763    6.232759
    4.400000    3.852439    3.721153    6.604903
    4.500000    4.011344    3.668178    6.486039
    4.600000    4.171136    3.877120    6.020731
```

### At 300 K, snapshot 6

The least gap on the mesh is 0.5460 eV. VASP printed these diagonal components:

```
  frequency dependent IMAGINARY DIELECTRIC FUNCTION (independent particle, no local field effects) density-density
     E(ev)      X         Y         Z
    0.000000    0.000000    0.000000   -0.000000
    0.100000    0.000018    0.000117    0.000279
    0.200000    0.000022    0.000221    0.000238
    0.300000    0.000201    0.057497    0.000092
    0.400000    0.014246    4.457755    0.003057
    0.500000    0.164007   53.124980    0.028070
    0.600000    0.312530   99.236542    0.048582
    0.700000    0.128401   36.368113    0.046467
    0.800000    0.064427   22.232973    0.056464
    0.900000    0.134220   38.706681    0.062246
    1.000000    0.166255   25.361255    0.076327
    1.100000    0.094771    4.760544    0.061611
    1.200000    0.084982    1.947615    0.103826
    1.300000    0.116820    1.407697    0.110838
    1.400000    0.157016    0.961510    0.130229
    1.500000    0.216689    2.125240    0.245245
    1.600000    0.169564    3.469223    0.259830
    1.700000    0.105188    3.568998    0.244317
    1.800000    0.114034    3.903607    0.253873
    1.900000    0.140254    4.022750    0.281024
    2.000000    0.164954    2.861673    0.348752
    2.100000    0.202991    1.698701    0.479476
    2.200000    0.202452    1.462332    0.621658
    2.300000    0.150483    1.265050    0.761811
    2.400000    0.159142    1.221257    0.831402
    2.500000    0.215950    1.472536    1.333439
    2.600000    0.275442    1.685834    1.556023
    2.700000    0.335013    1.741442    1.544400
    2.800000    0.384175    2.048490    1.536787
    2.900000    0.506962    2.228423    1.590406
    3.000000    0.656340    2.526238    1.818604
    3.100000    0.690657    2.568360    2.226690
    3.200000    0.825727    2.459546    2.754060
    3.300000    1.099912    2.739484    2.935236
    3.400000    1.406069    2.828058    2.991019
    3.500000    1.834442    2.878945    3.546163
    3.600000    2.016051    2.919533    3.916116
    3.700000    2.235470    2.913190    4.276474
    3.800000    2.235143    3.174529    4.674894
    3.900000    2.304391    3.223713    4.748232
    4.000000    2.614490    3.107312    5.025882
    4.100000    3.008941    3.104117    5.274046
    4.200000    3.194037    3.032631    5.346140
    4.300000    3.264537    3.204319    5.706375
    4.400000    3.498715    3.421347    6.144371
    4.500000    3.487659    3.344244    5.869276
    4.600000    3.461051    3.280375    5.222430
```

### At 300 K, snapshot 8

The least gap on the mesh is 0.5140 eV. VASP printed these diagonal components:

```
  frequency dependent IMAGINARY DIELECTRIC FUNCTION (independent particle, no local field effects) density-density
     E(ev)      X         Y         Z
    0.000000    0.000000    0.000000    0.000000
    0.100000    0.000035    0.000232    0.000108
    0.200000    0.000052    0.000716    0.000079
    0.300000    0.000729    0.141579    0.000181
    0.400000    0.026328    6.027105    0.005459
    0.500000    0.180455   47.624316    0.030929
    0.600000    0.286046   80.933377    0.051587
    0.700000    0.170633   53.228665    0.061135
    0.800000    0.117617   44.714543    0.053357
    0.900000    0.105450   26.682750    0.069122
    1.000000    0.105994    5.585503    0.068418
    1.100000    0.094756    2.334471    0.046874
    1.200000    0.123832    2.168814    0.085412
    1.300000    0.156861    3.294453    0.134409
    1.400000    0.167695    5.218518    0.173851
    1.500000    0.138750    4.690230    0.234473
    1.600000    0.121112    5.132152    0.241819
    1.700000    0.103490    4.913144    0.264844
    1.800000    0.086668    2.646952    0.341784
    1.900000    0.130789    2.278723    0.530058
    2.000000    0.139988    2.319679    0.556683
    2.100000    0.149780    1.817419    0.508699
    2.200000    0.163224    1.267272    0.594499
    2.300000    0.177301    1.093517    0.728445
    2.400000    0.224327    1.296508    0.968757
    2.500000    0.272696    1.588676    1.305910
    2.600000    0.325001    1.720978    1.612496
    2.700000    0.382988    1.662374    1.493685
    2.800000    0.493013    1.579472    1.317435
    2.900000    0.703558    1.769158    1.677972
    3.000000    0.904959    2.146246    2.387550
    3.100000    0.982954    2.177624    2.847751
    3.200000    1.127609    2.287775    2.987164
    3.300000    1.332614    2.664465    3.302019
    3.400000    1.329321    2.812332    3.531348
    3.500000    1.394436    2.837236    3.804293
    3.600000    1.753870    2.862500    4.257479
    3.700000    2.172786    2.983225    4.376287
    3.800000    2.312170    3.025961    4.558535
    3.900000    2.383797    3.137206    4.766001
    4.000000    2.875975    3.061294    5.070727
    4.100000    3.297334    2.931940    5.410678
    4.200000    3.368092    3.056946    5.516475
    4.300000    3.315253    3.302968    5.334495
    4.400000    3.421811    3.461840    5.210261
    4.500000    3.566192    3.441986    5.317569
    4.600000    3.837646    3.385869    5.249915
```

### The onset and the weight

VASP's data file has the same curves more finely. Averaged over the three directions, over steps of 0.02 eV, and over each pair of arrangements, they are:

```
E (eV), at rest, snapshots 2 and 4, snapshots 6 and 8
0.02 0.0000 0.0023 0.0000
0.04 0.0000 0.0051 0.0001
0.06 0.0000 0.0089 0.0001
0.08 0.0000 0.0145 0.0001
0.10 0.0000 0.0239 0.0001
0.12 0.0000 0.0418 0.0001
0.14 0.0000 0.0780 0.0001
0.16 0.0000 0.1509 0.0001
0.18 0.0000 0.2909 0.0002
0.20 0.0000 0.5411 0.0002
0.22 0.0000 0.9519 0.0005
0.24 0.0000 1.5682 0.0015
0.26 0.0000 2.4088 0.0046
0.28 0.0000 3.4457 0.0131
0.30 0.0000 4.5945 0.0352
0.32 0.0002 5.7270 0.0885
0.34 0.0006 6.7086 0.2078
0.36 0.0020 7.4481 0.4559
0.38 0.0056 7.9372 0.9345
0.40 0.0152 8.2565 1.7907
0.42 0.0380 8.5407 3.2079
0.44 0.0881 8.9201 5.3734
0.46 0.1906 9.4716 8.4158
0.48 0.3851 10.2072 12.3235
0.50 0.7286 11.1059 16.8714
0.52 1.2946 12.1634 21.5958
0.54 2.1680 13.4198 25.8537
0.56 3.4332 14.9348 28.9690
0.58 5.1571 16.7163 30.4269
0.60 7.3664 18.6460 30.0395
0.62 10.0214 20.4556 28.0104
0.64 12.9912 21.7862 24.8637
0.66 16.0401 22.3150 21.2721
0.68 18.8412 21.8900 17.8583
0.70 21.0281 20.6028 15.0520
0.72 22.2817 18.7600 13.0416
0.74 22.4298 16.7668 11.8118
0.76 21.5187 14.9804 11.2225
0.78 19.8221 13.5978 11.0853
0.80 17.7712 12.6213 11.2125
0.82 15.8274 11.8999 11.4380
0.84 14.3468 11.2185 11.6216
0.86 13.4862 10.3905 11.6501
0.88 13.1864 9.3203 11.4394
0.90 13.2295 8.0220 10.9413
0.92 13.3374 6.5980 10.1487
0.94 13.2682 5.1945 9.0974
0.96 12.8735 3.9521 7.8612
0.98 12.1091 2.9692 6.5385
1.00 11.0106 2.2841 5.2345
1.02 9.6598 1.8769 4.0428
1.04 8.1579 1.6856 3.0303
1.06 6.6117 1.6292 2.2299
1.08 5.1250 1.6292 1.6419
1.10 3.7889 1.6262 1.2415
1.12 2.6691 1.5877 0.9904
1.14 1.7966 1.5076 0.8476
1.16 1.1659 1.3982 0.7775
1.18 0.7434 1.2806 0.7524
1.20 0.4809 1.1751 0.7532
1.22 0.3290 1.0945 0.7670
1.24 0.2461 1.0430 0.7866
1.26 0.2020 1.0171 0.8094
1.28 0.1774 1.0098 0.8364
1.30 0.1623 1.0139 0.8708
1.32 0.1525 1.0248 0.9154
1.34 0.1478 1.0416 0.9696
1.36 0.1491 1.0663 1.0289
1.38 0.1575 1.1025 1.0859
1.40 0.1730 1.1526 1.1340
1.42 0.1952 1.2170 1.1698
1.44 0.2241 1.2938 1.1954
1.46 0.2609 1.3800 1.2167
1.48 0.3082 1.4737 1.2415
1.50 0.3696 1.5744 1.2759
1.52 0.4474 1.6838 1.3225
1.54 0.5411 1.8031 1.3799
1.56 0.6470 1.9312 1.4437
1.58 0.7583 2.0627 1.5076
1.60 0.8676 2.1879 1.5647
1.62 0.9697 2.2945 1.6076
1.64 1.0633 2.3696 1.6292
1.66 1.1519 2.4030 1.6243
1.68 1.2424 2.3888 1.5909
1.70 1.3429 2.3266 1.5322
1.72 1.4604 2.2217 1.4570
1.74 1.5980 2.0841 1.3776
1.76 1.7541 1.9262 1.3070
1.78 1.9212 1.7614 1.2551
1.80 2.0856 1.6014 1.2258
1.82 2.2283 1.4555 1.2167
1.84 2.3277 1.3298 1.2206
1.86 2.3639 1.2273 1.2287
1.88 2.3237 1.1485 1.2335
1.90 2.2047 1.0917 1.2300
1.92 2.0166 1.0542 1.2163
1.94 1.7783 1.0324 1.1923
1.96 1.5143 1.0223 1.1585
1.98 1.2491 1.0196 1.1156
2.00 1.0041 1.0200 1.0649
2.02 0.7952 1.0191 1.0089
2.04 0.6313 1.0131 0.9512
2.06 0.5143 0.9997 0.8965
2.08 0.4399 0.9793 0.8487
2.10 0.3997 0.9546 0.8101
2.12 0.3833 0.9306 0.7807
2.14 0.3812 0.9125 0.7588
2.16 0.3864 0.9044 0.7424
2.18 0.3947 0.9082 0.7294
2.20 0.4050 0.9230 0.7187
2.22 0.4186 0.9461 0.7097
2.24 0.4379 0.9734 0.7025
2.26 0.4660 1.0007 0.6975
2.28 0.5049 1.0239 0.6952
2.30 0.5547 1.0400 0.6964
2.32 0.6128 1.0473 0.7019
2.34 0.6738 1.0459 0.7127
2.36 0.7297 1.0381 0.7296
2.38 0.7716 1.0278 0.7532
2.40 0.7916 1.0202 0.7840
2.42 0.7854 1.0199 0.8223
2.44 0.7542 1.0304 0.8678
2.46 0.7054 1.0529 0.9195
2.48 0.6511 1.0866 0.9751
2.50 0.6053 1.1283 1.0313
2.52 0.5802 1.1737 1.0838
2.54 0.5838 1.2174 1.1284
2.56 0.6183 1.2543 1.1623
2.58 0.6813 1.2807 1.1842
2.60 0.7667 1.2947 1.1955
2.62 0.8661 1.2970 1.1988
2.64 0.9700 1.2905 1.1977
2.66 1.0686 1.2797 1.1952
2.68 1.1535 1.2692 1.1935
2.70 1.2190 1.2625 1.1934
2.72 1.2646 1.2619 1.1953
2.74 1.2954 1.2676 1.1991
2.76 1.3207 1.2789 1.2050
2.78 1.3516 1.2947 1.2138
2.80 1.3966 1.3138 1.2270
2.82 1.4574 1.3358 1.2464
2.84 1.5282 1.3607 1.2740
2.86 1.5967 1.3889 1.3109
2.88 1.6476 1.4201 1.3576
2.90 1.6682 1.4540 1.4132
2.92 1.6517 1.4899 1.4759
2.94 1.6003 1.5269 1.5430
2.96 1.5240 1.5639 1.6115
2.98 1.4383 1.6002 1.6780
3.00 1.3599 1.6346 1.7395
3.02 1.3026 1.6662 1.7931
3.04 1.2749 1.6940 1.8369
3.06 1.2791 1.7170 1.8707
3.08 1.3124 1.7349 1.8959
3.10 1.3683 1.7477 1.9156
3.12 1.4391 1.7565 1.9344
3.14 1.5176 1.7635 1.9569
3.16 1.5988 1.7712 1.9867
3.18 1.6803 1.7825 2.0259
3.20 1.7625 1.7994 2.0741
3.22 1.8466 1.8231 2.1292
3.24 1.9331 1.8539 2.1876
3.26 2.0204 1.8909 2.2454
3.28 2.1040 1.9330 2.2988
3.30 2.1784 1.9793 2.3451
3.32 2.2382 2.0289 2.3830
3.34 2.2805 2.0821 2.4130
3.36 2.3056 2.1393 2.4372
3.38 2.3171 2.2014 2.4591
3.40 2.3211 2.2688 2.4834
3.42 2.3255 2.3413 2.5143
3.44 2.3389 2.4175 2.5541
3.46 2.3700 2.4949 2.6030
3.48 2.4255 2.5704 2.6582
3.50 2.5089 2.6404 2.7158
3.52 2.6184 2.7022 2.7717
3.54 2.7464 2.7540 2.8233
3.56 2.8802 2.7959 2.8702
3.58 3.0053 2.8296 2.9132
3.60 3.1090 2.8581 2.9542
3.62 3.1842 2.8846 2.9947
3.64 3.2311 2.9124 3.0354
3.66 3.2565 2.9440 3.0767
3.68 3.2710 2.9818 3.1183
3.70 3.2860 3.0282 3.1595
3.72 3.3109 3.0852 3.1996
3.74 3.3507 3.1548 3.2376
3.76 3.4053 3.2379 3.2724
3.78 3.4687 3.3340 3.3033
3.80 3.5297 3.4405 3.3299
3.82 3.5745 3.5529 3.3523
3.84 3.5916 3.6651 3.3713
3.86 3.5754 3.7702 3.3887
3.88 3.5299 3.8615 3.4066
3.90 3.4682 3.9335 3.4276
3.92 3.4087 3.9830 3.4539
3.94 3.3696 4.0098 3.4872
3.96 3.3628 4.0162 3.5278
3.98 3.3913 4.0070 3.5748
4.00 3.4486 3.9884 3.6260
4.02 3.5228 3.9667 3.6782
4.04 3.6008 3.9479 3.7278
4.06 3.6727 3.9368 3.7718
4.08 3.7335 3.9367 3.8085
4.10 3.7826 3.9486 3.8374
4.12 3.8217 3.9720 3.8599
4.14 3.8533 4.0046 3.8776
4.16 3.8797 4.0436 3.8926
4.18 3.9035 4.0863 3.9061
4.20 3.9274 4.1311 3.9191
4.22 3.9533 4.1772 3.9325
4.24 3.9812 4.2248 3.9479
4.26 4.0087 4.2734 3.9669
4.28 4.0316 4.3225 3.9912
4.30 4.0460 4.3705 4.0217
4.32 4.0504 4.4155 4.0573
4.34 4.0475 4.4560 4.0956
4.36 4.0434 4.4906 4.1332
4.38 4.0457 4.5190 4.1666
4.40 4.0599 4.5414 4.1924
4.42 4.0860 4.5585 4.2085
4.44 4.1167 4.5711 4.2137
4.46 4.1383 4.5804 4.2079
4.48 4.1354 4.5871 4.1928
4.50 4.0961 4.5919 4.1710
4.52 4.0171 4.5949 4.1460
4.54 3.9054 4.5961 4.1216
4.56 3.7760 4.5954 4.1004
4.58 3.6469 4.5932 4.0842
4.60 3.5339 4.5898 4.0732
```

Each is summed from zero, a row standing for 0.01 eV on either side, and the table gives the photon energy by which the area reaches each value. Areas are used since the mesh leaves spikes in the curve itself.

| Area under ε₂ from zero (eV) | Reached at rest by (eV) | At 300 K, snapshots 2 and 4 (eV) | At 300 K, snapshots 6 and 8 (eV) | Shift (meV) |
| --- | --- | --- | --- | --- |
| 0.01 | 0.478 | 0.182 | 0.356 | −209 ± 87 |
| 0.03 | 0.511 | 0.217 | 0.385 | −210 ± 84 |
| 0.1 | 0.550 | 0.261 | 0.419 | −210 ± 79 |
| 0.3 | 0.594 | 0.313 | 0.457 | −209 ± 72 |
| 1 | 0.658 | 0.410 | 0.510 | −198 ± 50 |
| 3 | 0.755 | 0.583 | 0.586 | −171 ± 2 |

The area in each window, in eV, shows how the motion changes the absorption there.

| Window (eV) | At rest | At 300 K |
| --- | --- | --- |
| 0.0 to 0.5 | 0.0218 | 1.3419 ± 0.5161 |
| 0.5 to 1.0 | 6.5940 | 7.4002 ± 0.6819 |
| 1.0 to 1.5 | 0.9755 | 0.6685 ± 0.0033 |
| 1.5 to 2.0 | 0.7309 | 0.7653 ± 0.0892 |
| 2.0 to 2.5 | 0.2879 | 0.4503 ± 0.0491 |
| 2.5 to 3.0 | 0.6046 | 0.6563 ± 0.0149 |
| 3.0 to 3.5 | 0.9495 | 1.0482 ± 0.0563 |
| 3.5 to 4.0 | 1.6381 | 1.6328 ± 0.0284 |
| 4.0 to 4.5 | 1.9643 | 2.0586 ± 0.0685 |

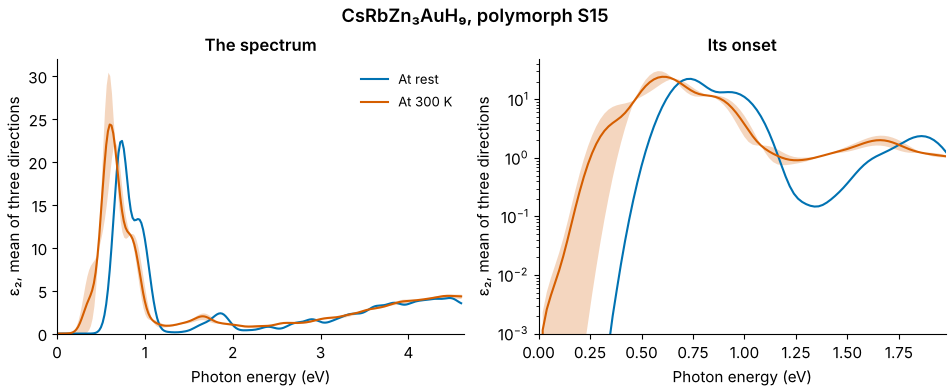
The imaginary part of the permittivity in a supercell of 120 atoms of PET-MAD's structure, at rest and displaced as at 300 K, on a linear and a logarithmic scale. The shading spans the two pairs of arrangements. Both curves have the same Gaussian smearing of 0.1 eV.

### Limits

Both curves are for PET-MAD's version of the structure, and not DFT's. At rest its gap is 0.64 eV where DFT's structure has 0.79 eV, and DFT's root mean square force on it is 0.12 eV/Å. So its band edges and its spectrum at rest differ from the polymorph's own, which no bar covers.

The mesh's least gap at rest is 0.64 eV, against 0.64 eV at the wave vectors where the gap's shift is followed. A mesh this coarse can leave false peaks in either curve, and no finer one was tried.

The smallest areas can follow the smearing's tail and each arrangement's outermost levels, whose least gaps on the mesh are 0.61, 0.34, 0.55 and 0.51 eV. Those depend on the supercell's size, so these shifts aren't the gap's.

Electrons and holes don't interact, the gap is that of r²SCAN+rVV10, and spin–orbit coupling, thermal expansion and polar waves longer than the supercell are left out.

The bars are half the difference between two pairs of arrangements, and at least one in the last digit. They cover sampling alone, and two pairs can agree by chance.

The arrangements are snapshots of classical dynamics in PET-MAD, with no zero-point motion. The farthest that an atom lies from its site in each is 1.97, 2.71, 2.04 and 1.88 Å.

### Wall time and hardware

VASP, r²SCAN+rVV10, self-consistent density and optical spectrum of a supercell of 120 atoms: a median of 109 min of wall time each (84 to 192 over 5 runs, to the nearest minute), on 60 virtual x86-64 CPUs of shared hosts, with one rank on each or on every other one
